# The vibrations of Ba4Ti3Si3

Ba4Ti3Si3 is treated as an alloy, with no charges. These are the harmonic vibrations of its low states, in a learned interatomic potential.

## S1, at 0.0 meV/atom

Harmonic phonons, in a supercell of 80 atoms: the mean frequency is 4.83 THz and the highest 10.01 THz.
At Γ, in THz: 0.00 0.00 0.00 0.39 0.39 0.42 0.42 0.53 0.59 0.68 0.69 0.99 1.21 1.21 1.78 1.78 1.86 1.86 1.88 1.88 1.90 2.27 2.40 2.48 3.14 3.14 3.21 3.21 3.21 3.21 3.74 3.80 3.81 5.33 5.33 5.38 5.44 5.44 5.46 5.46 5.46 5.46 7.47 7.53 7.60 9.09 9.12 9.19 9.63 9.63 9.63 9.63 9.68 9.69 9.99 9.99 9.99 9.99 10.00 10.01
At the few wave vectors tested for instability, no mode lies below 0.3i THz.
The zero-point energy is 29.9 meV/atom. The vibrational free energy is -36.3 meV/atom at 300 K and -371.7 at 900 K, with entropies of 4.61 and 7.82 k per atom.

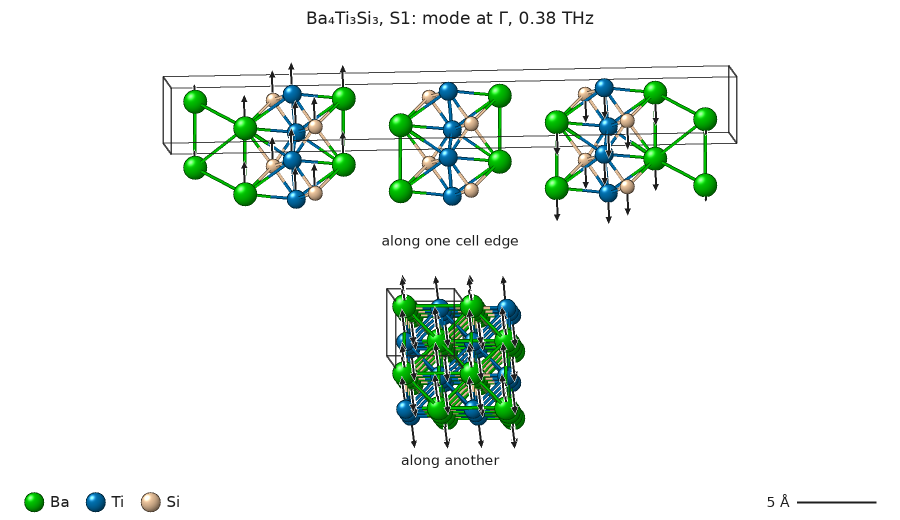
The lowest optical mode at Γ, in S1: 0.38 THz (13 cm⁻¹). By kinetic energy it is 64% Ba, 23% Ti and 13% Si. The arrows give the atoms' displacements, much enlarged and seen along two edges of the cell. Those under 15% of the largest are left out.

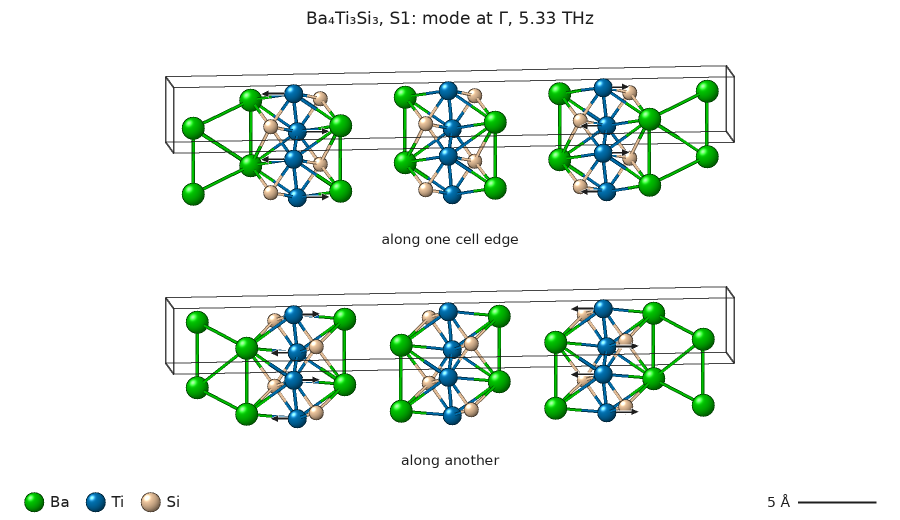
The mode at Γ in which Ti carries most of the motion, in S1: 5.33 THz (178 cm⁻¹). By kinetic energy it is 100% Ti. The arrows give the atoms' displacements, much enlarged and seen along two edges of the cell. Those under 15% of the largest are left out.

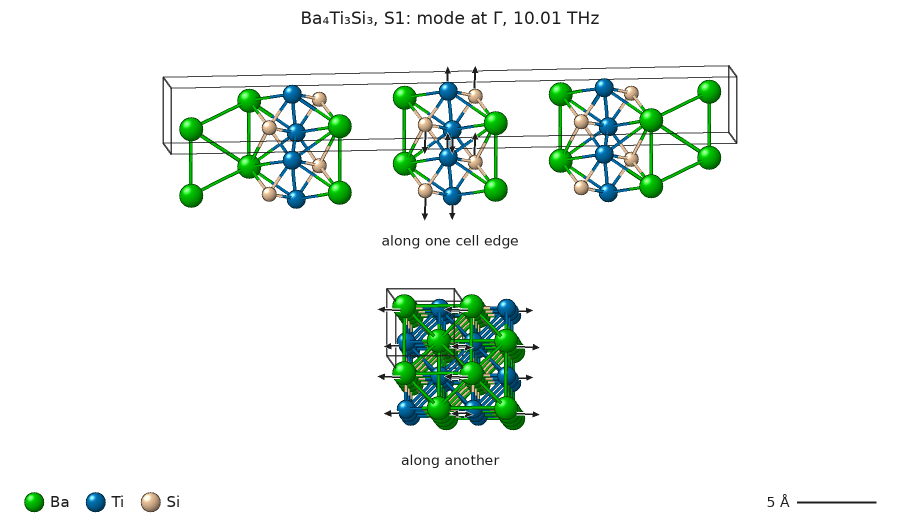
The highest mode at Γ, in S1: 10.01 THz (334 cm⁻¹). By kinetic energy it is 58% Si and 42% Ti. The arrows give the atoms' displacements, much enlarged and seen along two edges of the cell. Those under 15% of the largest are left out.

## S2, at +3.9 meV/atom

Harmonic phonons, in a supercell of 180 atoms: the mean frequency is 4.86 THz and the highest 10.52 THz.
At the few wave vectors tested for instability, no mode lies below 0.3i THz.
The zero-point energy is 30.1 meV/atom. The vibrational free energy is -35.5 meV/atom at 300 K and -369.5 at 900 K, with entropies of 4.58 and 7.79 k per atom.

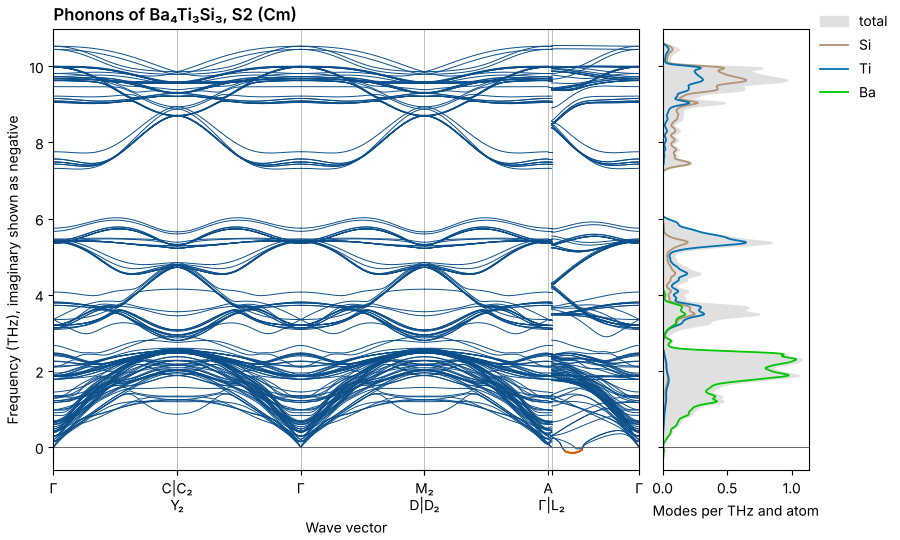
The phonon dispersion of S2, at +3.9 meV/atom, and its density of states by element, from finite displacements in a supercell of 960 atoms in the learned potential, with no splitting of longitudinal and transverse optical modes at Γ. The softest mode is 0.23i THz, too little to call it unstable. The top tenth of the frequency range, which ends near 10.6 THz, is 65% Si and 35% Ti by kinetic energy, and the lowest 15% of the modes are 87% Ba.

## S3, at +5.3 meV/atom

Harmonic phonons, in a supercell of 80 atoms: the mean frequency is 4.81 THz and the highest 10.01 THz.
At Γ, in THz: 0.00 0.00 0.00 0.39 0.39 0.41 0.41 0.49 0.57 0.81 0.81 0.87 0.87 1.22 1.35 1.82 1.82 1.87 1.87 1.89 1.89 2.35 2.40 2.51 3.18 3.19 3.20 3.20 3.23 3.24 3.75 3.79 3.80 5.31 5.35 5.36 5.45 5.45 5.45 5.45 5.46 5.46 7.48 7.51 7.57 9.09 9.09 9.16 9.63 9.64 9.66 9.66 9.66 9.66 9.98 9.98 10.00 10.00 10.00 10.00
This small supercell only interpolates most wave vectors, so imaginary modes in it are weak evidence of instability. They came out at q = (0, 0.5, 0.5), 0.52i THz; q = (0, 0.5, 0), 0.52i THz.
The zero-point energy is 29.9 meV/atom. The vibrational free energy is -37.2 meV/atom at 300 K and -374.4 at 900 K, with entropies of 4.65 and 7.85 k per atom.

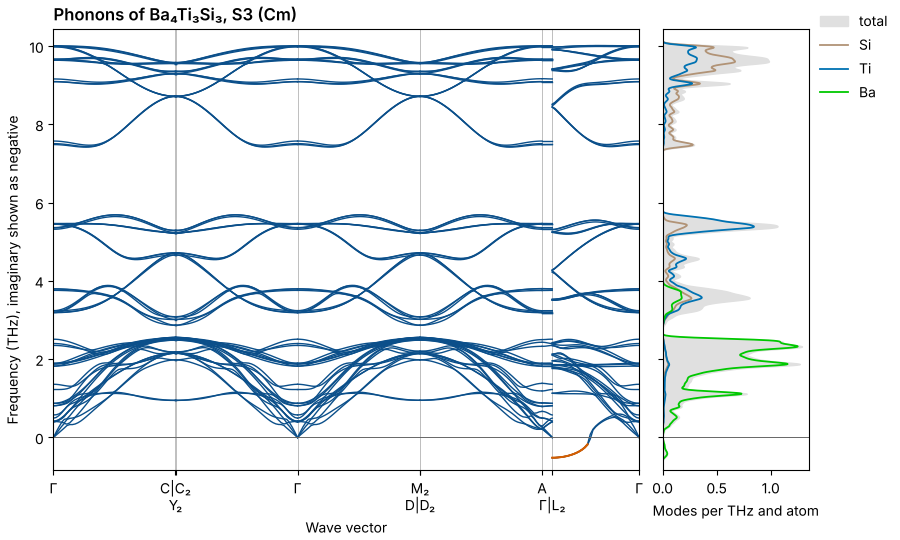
The phonon dispersion of S3, at +5.3 meV/atom, and its density of states by element, from finite displacements in a supercell of 640 atoms in the learned potential, with no splitting of longitudinal and transverse optical modes at Γ. Branches fall to 0.52i THz, and 0.3% of all modes lie below 0.3i THz, so it is dynamically unstable. The top tenth of the frequency range, which ends near 10.0 THz, is 65% Si and 35% Ti by kinetic energy.

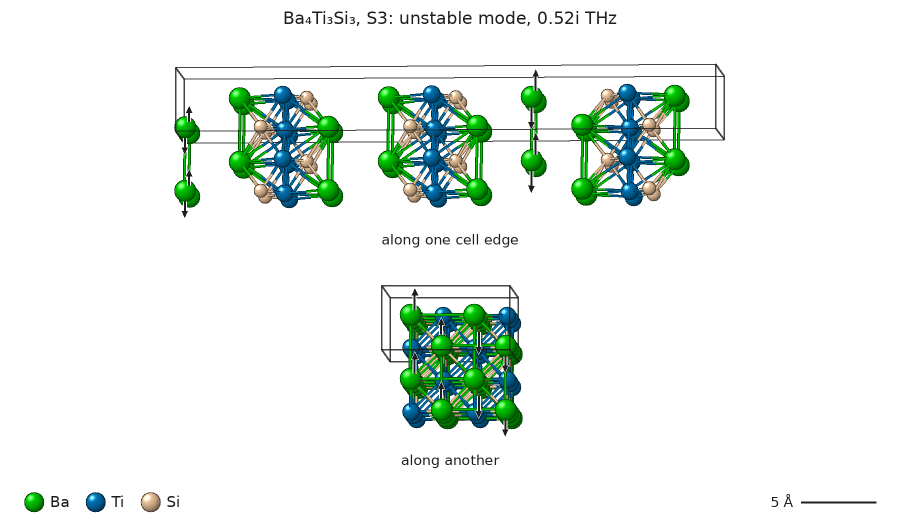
The softest mode of S3 among the wave vectors that the supercell holds, 0.52i THz at q = (0, 0.5, 0) in the primitive cell's axes, which is 100% Ba by kinetic energy. Moved along it and relaxed, the structure fell by 0.1 meV/atom. The arrows give the atoms' displacements, much enlarged and seen along two edges of the cell. Those under 15% of the largest are left out.
